# Piezoelectricity, polarisation and second harmonics: Cs3ReS3F, polymorph S3

The nominal charges in Cs3ReS3F are Cs +1, Re +4, S -2 and F -1.

## Strained cells

The point group m has no inversion centre, so a strain can polarise the crystal. The relaxed cell was strained in each of the six ways, in both senses, with the atoms held at their fractional places. Each cell gave its polarisation as a Berry phase, its stress and its forces, in r²SCAN+rVV10 in our DFT code, on a mesh of 5×4×5 k-points. Shears are engineering strains, and a positive stress is a tension. The phases are along the cell's three vectors, in cycles, and only their changes mean anything. For each cell our DFT code printed the axis, the mesh, and the electronic, ionic and total phases, and returned the stress in GPa, as xx, yy, zz, yz, xz and xy, and the forces in eV/Å:

```
strain xx +1%
b1 5×4×5 -0.75919452 66.42241548 65.66322095
b2 5×4×5 0.16988890 75.55575764 75.72564654
b3 5×4×5 0.48161095 79.84483096 80.32644191
stress 0.9657 0.1787 0.3976 0.0000 0.0107 0.0000
F1 -0.00628 -0.00437 -0.00129
F2 -0.00628 0.00437 -0.00129
S1 -0.21918 0.05063 0.12898
S2 0.29486 -0.06057 0.13042
S3 -0.21918 -0.05063 0.12898
S4 0.29486 0.06057 0.13042
S5 -0.00695 0.03097 -0.03880
S6 -0.00695 -0.03097 -0.03880
Cs1 -0.02225 0.00000 -0.01365
Cs2 -0.02247 0.00000 0.00802
Cs3 -0.00153 0.00000 -0.00577
Cs4 -0.00744 0.00000 -0.01310
Cs5 0.02167 0.00000 0.00156
Cs6 0.02332 0.00000 0.01035
Re1 -0.05810 0.09601 -0.21301
Re2 -0.05810 -0.09601 -0.21301

strain xx -1%
b1 5×4×5 -0.76305281 66.42241548 65.65936267
b2 5×4×5 0.15280725 75.55575764 75.70856488
b3 5×4×5 0.47389438 79.84483096 80.31872534
stress -1.0253 -0.1922 -0.4265 0.0000 -0.0142 0.0000
F1 0.00656 0.00461 0.00076
F2 0.00656 -0.00461 0.00076
S1 0.23031 -0.05500 -0.13812
S2 -0.31601 0.06745 -0.14283
S3 0.23031 0.05500 -0.13812
S4 -0.31601 -0.06745 -0.14283
S5 0.00613 -0.03166 0.03935
S6 0.00613 0.03166 0.03935
Cs1 0.02437 0.00000 0.01473
Cs2 0.02510 0.00000 -0.00705
Cs3 0.00176 0.00000 0.00561
Cs4 0.00900 0.00000 0.01373
Cs5 -0.02472 0.00000 -0.00178
Cs6 -0.02471 0.00000 -0.00973
Re1 0.06760 -0.10560 0.23309
Re2 0.06760 0.10560 0.23309

strain yy +1%
b1 5×4×5 -0.76111329 66.42241548 65.66130219
b2 5×4×5 0.16134950 75.55575764 75.71710714
b3 5×4×5 0.47777342 79.84483096 80.32260438
stress 0.1814 0.8096 0.2248 0.0000 0.0092 0.0000
F1 0.00038 0.00145 0.00258
F2 0.00038 -0.00145 0.00258
S1 -0.02073 0.02524 0.01514
S2 0.02765 -0.03271 0.01933
S3 -0.02073 -0.02524 0.01514
S4 0.02765 0.03271 0.01933
S5 -0.00728 0.02924 -0.04421
S6 -0.00728 -0.02924 -0.04421
Cs1 -0.01096 0.00000 -0.00670
Cs2 -0.00208 0.00000 0.00975
Cs3 -0.00286 0.00000 -0.00352
Cs4 -0.00133 0.00000 0.00447
Cs5 0.00208 0.00000 -0.01512
Cs6 0.01165 0.00000 -0.00129
Re1 0.00174 -0.43060 0.01337
Re2 0.00174 0.43060 0.01337

strain yy -1%
b1 5×4×5 -0.76112320 66.42241548 65.66129227
b2 5×4×5 0.16139597 75.55575764 75.71715360
b3 5×4×5 0.47775359 79.84483096 80.32258455
stress -0.1894 -0.8773 -0.2350 0.0000 -0.0104 0.0000
F1 -0.00003 -0.00167 -0.00273
F2 -0.00003 0.00167 -0.00273
S1 0.02037 -0.02702 -0.01451
S2 -0.02825 0.03510 -0.02003
S3 0.02037 0.02702 -0.01451
S4 -0.02825 -0.03510 -0.02003
S5 0.00718 -0.03019 0.04509
S6 0.00718 0.03019 0.04509
Cs1 0.01282 0.00000 0.00719
Cs2 0.00281 0.00000 -0.00920
Cs3 0.00285 0.00000 0.00234
Cs4 0.00145 0.00000 -0.00605
Cs5 -0.00367 0.00000 0.01645
Cs6 -0.01246 0.00000 0.00292
Re1 -0.00117 0.48274 -0.01464
Re2 -0.00117 -0.48274 -0.01464

strain zz +1%
b1 5×4×5 -0.76309477 66.42241548 65.65932070
b2 5×4×5 0.15355962 75.55575764 75.70931726
b3 5×4×5 0.47381045 79.84483096 80.31864141
stress 0.4004 0.2205 1.0108 0.0000 0.0069 0.0000
F1 0.00183 0.00415 0.00868
F2 0.00183 -0.00415 0.00868
S1 -0.11499 0.03281 0.11252
S2 0.08906 -0.02570 0.05225
S3 -0.11499 -0.03281 0.11252
S4 0.08906 0.02570 0.05225
S5 -0.03705 0.10359 -0.35401
S6 -0.03705 -0.10359 -0.35401
Cs1 0.01007 0.00000 0.01746
Cs2 -0.00324 0.00000 0.00574
Cs3 -0.00814 0.00000 0.01921
Cs4 0.00218 0.00000 0.02491
Cs5 -0.01399 0.00000 -0.02151
Cs6 0.01420 0.00000 -0.01671
Re1 0.06060 0.10708 0.16603
Re2 0.06060 -0.10708 0.16603

strain zz -1%
b1 5×4×5 -0.75912356 66.42241548 65.66329192
b2 5×4×5 0.16928320 75.55575764 75.72504083
b3 5×4×5 0.48175288 79.84483096 80.32658384
stress -0.4235 -0.2396 -1.0745 0.0000 -0.0112 0.0000
F1 -0.00147 -0.00482 -0.00763
F2 -0.00147 0.00482 -0.00763
S1 0.11930 -0.03410 -0.11395
S2 -0.09163 0.02644 -0.05140
S3 0.11930 0.03410 -0.11395
S4 -0.09163 -0.02644 -0.05140
S5 0.04088 -0.11594 0.38616
S6 0.04088 0.11594 0.38616
Cs1 -0.01055 0.00000 -0.02091
Cs2 0.00392 0.00000 -0.00518
Cs3 0.00838 0.00000 -0.02243
Cs4 -0.00191 0.00000 -0.02774
Cs5 0.01459 0.00000 0.02233
Cs6 -0.01544 0.00000 0.01942
Re1 -0.06657 -0.11889 -0.19591
Re2 -0.06657 0.11889 -0.19591

strain yz +2%
b1 5×4×5 -0.76285956 66.42241547 65.65955591
b2 5×4×5 0.16144626 75.55575764 75.71720389
b3 5×4×5 0.47779524 79.84483096 80.32262620
stress -0.0120 -0.0113 -0.0207 0.5052 -0.0018 0.0063
F1 -0.01532 0.00396 0.00857
F2 0.01649 0.00545 -0.00553
S1 -0.08681 0.06826 0.06971
S2 -0.07296 0.05400 -0.04782
S3 0.08686 0.06717 -0.06943
S4 0.07288 0.05463 0.04887
S5 0.02005 -0.11236 0.22407
S6 -0.01877 -0.10667 -0.21314
Cs1 -0.00068 -0.00597 -0.00105
Cs2 0.00004 0.03159 -0.00228
Cs3 0.00076 -0.02809 -0.00001
Cs4 -0.00059 -0.01129 -0.00140
Cs5 0.00042 -0.01700 0.00059
Cs6 -0.00033 0.00474 0.00017
Re1 0.01061 -0.00654 0.14246
Re2 -0.01265 -0.00187 -0.15377

strain yz -2%
b1 5×4×5 -0.75934517 66.42241548 65.66307031
b2 5×4×5 0.16144627 75.55575764 75.71720391
b3 5×4×5 0.47779527 79.84483096 80.32262623
stress -0.0120 -0.0113 -0.0207 -0.5052 -0.0018 -0.0063
F1 0.01649 -0.00545 -0.00553
F2 -0.01532 -0.00396 0.00857
S1 0.08686 -0.06717 -0.06943
S2 0.07288 -0.05463 0.04887
S3 -0.08681 -0.06826 0.06971
S4 -0.07296 -0.05400 -0.04782
S5 -0.01877 0.10667 -0.21314
S6 0.02005 0.11236 0.22407
Cs1 -0.00068 0.00597 -0.00105
Cs2 0.00004 -0.03159 -0.00228
Cs3 0.00076 0.02808 -0.00001
Cs4 -0.00059 0.01129 -0.00140
Cs5 0.00042 0.01700 0.00059
Cs6 -0.00033 -0.00474 0.00017
Re1 -0.01265 0.00187 -0.15377
Re2 0.01061 0.00654 0.14246

strain xz +2%
b1 5×4×5 -0.75265123 66.42241548 65.66976425
b2 5×4×5 0.15620013 75.55575764 75.71195776
b3 5×4×5 0.49469754 79.84483096 80.33952849
stress -0.0063 0.0067 -0.0001 0.0000 0.6741 0.0000
F1 0.01030 -0.02201 -0.00669
F2 0.01030 0.02201 -0.00669
S1 0.24644 -0.06920 -0.19405
S2 0.22960 -0.05580 0.12252
S3 0.24644 0.06920 -0.19405
S4 0.22960 0.05580 0.12252
S5 -0.00837 0.01523 -0.06836
S6 -0.00837 -0.01523 -0.06836
Cs1 -0.03977 0.00000 0.01445
Cs2 0.00431 0.00000 -0.01068
Cs3 -0.00112 0.00000 -0.01424
Cs4 -0.01959 0.00000 0.00551
Cs5 -0.00032 0.00000 -0.02372
Cs6 0.01199 0.00000 0.02892
Re1 -0.45571 0.00810 0.14647
Re2 -0.45571 -0.00810 0.14647

strain xz -2%
b1 5×4×5 -0.76957422 66.42241548 65.65284126
b2 5×4×5 0.16635105 75.55575764 75.72210868
b3 5×4×5 0.46085156 79.84483096 80.30568252
stress -0.0556 -0.0323 -0.0360 0.0000 -0.6645 0.0000
F1 -0.01022 0.02151 0.00638
F2 -0.01022 -0.02151 0.00638
S1 -0.22391 0.06088 0.17948
S2 -0.24795 0.06155 -0.12948
S3 -0.22391 -0.06088 0.17948
S4 -0.24795 -0.06155 -0.12948
S5 0.00762 -0.01618 0.06666
S6 0.00762 0.01618 0.06666
Cs1 0.03847 0.00000 -0.01340
Cs2 -0.00404 0.00000 0.00993
Cs3 0.00077 0.00000 0.01306
Cs4 0.01978 0.00000 -0.00573
Cs5 0.00392 0.00000 0.02347
Cs6 -0.01349 0.00000 -0.03015
Re1 0.45177 -0.01936 -0.12161
Re2 0.45177 0.01936 -0.12161

strain xy +2%
b1 5×4×5 -0.76027888 66.42241550 65.66213661
b2 5×4×5 0.16130040 75.55575764 75.71705804
b3 5×4×5 0.47775279 79.84483096 80.32258375
stress -0.0146 -0.0107 -0.0125 0.0063 0.0004 0.4596
F1 -0.00862 0.00056 -0.01844
F2 0.00829 -0.00027 0.01508
S1 0.11930 -0.09108 -0.08661
S2 -0.14572 0.09994 -0.08057
S3 -0.11685 -0.08985 0.08582
S4 0.14028 0.09701 0.07645
S5 0.04399 -0.01233 0.01265
S6 -0.04494 -0.01188 -0.01527
Cs1 0.00108 -0.00744 0.00170
Cs2 0.00019 0.01227 -0.00063
Cs3 0.00170 -0.01689 0.00061
Cs4 -0.00030 0.00326 0.00135
Cs5 -0.00026 -0.00084 0.00102
Cs6 -0.00071 0.00220 0.00026
Re1 0.09588 0.00639 0.01514
Re2 -0.09331 0.00895 -0.00852

strain xy -2%
b1 5×4×5 -0.76196833 66.42241548 65.66044714
b2 5×4×5 0.16130041 75.55575764 75.71705805
b3 5×4×5 0.47775277 79.84483096 80.32258372
stress -0.0146 -0.0107 -0.0125 -0.0063 0.0004 -0.4596
F1 0.00829 0.00027 0.01508
F2 -0.00862 -0.00056 -0.01844
S1 -0.11685 0.08985 0.08582
S2 0.14028 -0.09701 0.07645
S3 0.11931 0.09108 -0.08661
S4 -0.14572 -0.09994 -0.08057
S5 -0.04494 0.01188 -0.01527
S6 0.04399 0.01233 0.01265
Cs1 0.00108 0.00744 0.00170
Cs2 0.00019 -0.01227 -0.00063
Cs3 0.00170 0.01689 0.00061
Cs4 -0.00030 -0.00326 0.00135
Cs5 -0.00026 0.00084 0.00102
Cs6 -0.00071 -0.00220 0.00026
Re1 -0.09331 -0.00895 -0.00852
Re2 0.09588 -0.00639 0.01514
```

A change of one cycle is a polarisation of one electron's charge times that vector over the volume. For the strain xz the phases change by 0.01692, -0.01015, 0.03385 over 4%. Multiplying by the unstrained vectors, dividing by 480.52 Å³ and by the strain, and taking 1 e/Å² as 16.022 C/m² gives 0.235, 0.000, -0.066 C/m² along x, y and z. Here and below a 3×6 matrix has the polarisation along x, y and z as rows and the strains xx, yy, zz, yz, xz and xy as columns. With the atoms held, and averaged over the symmetry, the piezoelectric tensor e in C/m² is:

```
 0.049   0.000  -0.056   0.000   0.235   0.000
 0.000   0.000   0.000  -0.023   0.000   0.011
 0.223  -0.001  -0.205   0.000  -0.066   0.000
```

Real atoms don't stay put. The strain's forces on them, Λ, shift them by Φ⁻¹Λ, where Φ is the force constants, and the Born charges turn those shifts into a polarisation. The shifts, in Å for a strain of 1, are the following for one atom of each site, along x, y and z:

| Site | xx | yy | zz | yz | xz | xy |
| --- | --- | --- | --- | --- | --- | --- |
| F1 | -0.47 -0.03 -0.18 | -0.17 0.02 -0.02 | 0.01 -0.06 0.95 | -0.49 -0.13 -0.11 | 0.11 -0.40 -0.10 | -0.34 -0.39 -0.59 |
| S1 | -2.01 -0.16 -1.45 | 0.19 1.05 -0.08 | 0.70 0.00 1.30 | -0.26 0.27 0.85 | 0.17 -0.35 -1.09 | 0.56 -0.37 -0.45 |
| S2 | 1.27 0.27 2.13 | 0.10 -1.28 0.26 | 0.33 -0.19 -0.78 | -0.08 0.44 -0.58 | 0.30 0.02 1.33 | -0.67 0.48 -1.06 |
| S5 | 2.75 1.54 0.11 | -0.03 1.09 -0.20 | -1.50 0.31 -2.40 | -0.43 -0.57 1.20 | 0.61 0.26 -0.06 | 1.88 0.62 0.12 |
| Cs1 | -0.25 0.00 -1.98 | -0.66 0.00 -0.66 | 0.53 0.00 1.22 | 0.00 0.77 0.00 | -0.29 0.00 0.11 | 0.00 -0.33 0.00 |
| Cs2 | -0.40 0.00 -1.15 | -0.47 0.00 2.29 | -1.17 0.00 2.83 | 0.00 1.80 0.00 | 0.42 0.00 -1.18 | 0.00 0.23 0.00 |
| Cs3 | -1.86 0.00 -0.53 | -1.23 0.00 -0.43 | 0.20 0.00 0.87 | 0.00 -1.04 0.00 | -0.72 0.00 -0.06 | 0.00 -0.64 0.00 |
| Cs4 | -4.67 0.00 -0.85 | 1.72 0.00 0.26 | 3.34 0.00 1.27 | 0.00 -0.60 0.00 | -2.61 0.00 -0.27 | 0.00 -0.51 0.00 |
| Cs5 | 1.42 0.00 2.24 | -0.16 0.00 -1.12 | -2.09 0.00 -2.44 | 0.00 -0.61 0.00 | 0.19 0.00 -0.26 | 0.00 0.15 0.00 |
| Cs6 | 1.58 0.00 1.23 | 0.14 0.00 -0.12 | 0.11 0.00 -0.43 | 0.00 -0.26 0.00 | 0.60 0.00 1.27 | 0.00 -0.16 0.00 |
| Re1 | 0.54 0.01 -0.08 | 0.24 -1.11 -0.07 | 0.01 0.00 -0.73 | 0.10 -0.03 -0.64 | 0.02 0.01 0.13 | -0.67 0.29 -0.13 |

They add this to e, in C/m²:

```
-0.292  -0.024   0.115   0.000  -0.346   0.000
 0.000   0.000   0.000   0.029   0.000  -0.057
-0.142   0.023   0.334   0.000   0.051   0.000
```

So the whole tensor is:

```
-0.243  -0.024   0.059   0.000  -0.111   0.000
 0.000   0.000   0.000   0.005   0.000  -0.045
 0.080   0.022   0.130   0.000  -0.016   0.000
```

Its largest entry has a size of 0.24 ± 0.01 C/m². Worked out again, it changes by 0.001 with every frequency raised by 0.03%, as the tests moved the first frozen mode, with its noise added in quadrature; by 0.001 with the Born charges raised by the program's estimate of their error. In quadrature those give 0.002. With the field's response in HSE06 instead it is 0.25 C/m², which the error bar leaves out.

The same shifts lower the elastic constants by ΛᵀΦ⁻¹Λ/V, from a mean of 96.1 GPa for C₁₁, C₂₂ and C₃₃ with the atoms held to 36.5. At zero field, in GPa, they are:

```
31.8  11.9  24.2   0.0  -3.6   0.0
11.9  40.9  13.1   0.0   0.4   0.0
24.2  13.1  36.7   0.0   2.3   0.0
 0.0   0.0   0.0  10.7   0.0   0.3
-3.6   0.4   2.3   0.0  13.7   0.0
 0.0   0.0   0.0   0.3   0.0   9.7
```

The response to a stress is d = e C⁻¹, in pC/N:

```
-23.53    0.67   18.00    0.00  -17.24    0.00
  0.00    0.00    0.00    0.63    0.00   -4.72
 -0.90   -0.61    4.48    0.00   -2.12    0.00
```

Over all directions, the largest longitudinal coefficient, the charge on two faces for a force across them, is 25.0 ± 0.6 pC/N, along (-0.99, 0.01, -0.17). Worked out again, it changes by 0.48 with every frequency raised by 0.03%, as the tests moved the first frozen mode, with its noise added in quadrature; by 0.17 with the Born charges raised by the program's estimate of their error. In quadrature those give 0.51. With the field's response in HSE06 instead it is 27.2 pC/N, which the error bar leaves out. The strained cells' mesh, cutoff and step weren't tested, and aren't in these error bars. In Kelvin's form, which doubles the shear constants, the lowest eigenvalue of the elastic constants is 8.1 GPa.

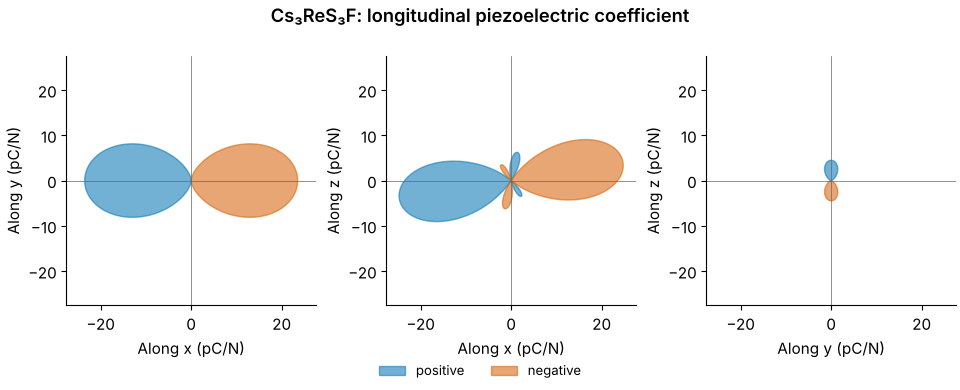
The longitudinal piezoelectric coefficient of polymorph S3 of Cs3ReS3F in the three Cartesian planes. The distance from the centre is its size along that direction, and the colour its sign. A plane that looks empty has almost none.

## Polarisation

The point group m is polar. A polarisation has a meaning only against a non-polar reference, and the nearest centrosymmetric arrangement that was found in this cell needs an atom to move by 1.21 Å, so none is given.

## Second harmonics

Third-order perturbation theory in r²SCAN gives the electrons' static second-order susceptibility, half of which is the second-harmonic tensor. In pm/V, with the harmonic's polarisation as rows and the pump's pairs xx, yy, zz, yz, xz and xy as columns, it returned the susceptibility:

```
  9.1320   -1.6228    5.7309    0.0000   -7.4902    0.0000
  0.0000    0.0000    0.0000    7.6918    0.0000   -1.6228
 -7.4902    7.6918  -20.7033    0.0000    5.7309    0.0000
```

Halved and averaged over the symmetry, that is:

```
  4.566   -0.811    2.865    0.000   -3.745    0.000
  0.000    0.000    0.000    3.846    0.000   -0.811
 -3.745    3.846  -10.352    0.000    2.865    0.000
```

The largest static second-harmonic coefficient is d₃₃ = -10.4 ± 0.3 pm/V, and the root mean square for a powder is 6.16. That error bar is the program's own bound. These are the limits at long wavelength. The indices' dispersion, which decides whether the phases can be matched, isn't included.

The error bars are numerical, and rounded up. They leave out the functional's own error, which is usually the larger, and all effects of temperature.

These are this log's own runs. The modes and the unstrained crystal's tensors are from those of the earlier logs, whose wall times name their builds.

```
Our DFT code, r²SCAN+rVV10, the stress and forces of a strained cell: 16 atoms (Cm at rest), 5×4×5 k-points, 500 eV, 8 s (median of 12 runs) on one NVIDIA H100 GPU
```

## Limits

All values are at 0 K, for a single domain.
